# The search for the structures of Np5Ge4F28

The nominal charges in Np5Ge4F28 are Np +4, Ge +2 and F -1. A search relaxed 9411 starts, in cells of up to 37 atoms, and found 783 distinct states, numbered from the lowest. These energies come from the open learned potential PET-OMat (pet-omat-s v1.0.0), an open potential that learned PBE, not from DFT, and are for static structures at zero pressure. They are in meV per atom above the lowest state. A structure is given by its space group, its conventional cell in Å and degrees, and one atom of each site, with its Wyckoff position and fractional coordinates. Wave vectors and meshes refer to the primitive cell that was calculated, which isn't always the one printed. An atom's neighbours are those within 1.2 times the distance of its nearest, with each distance scaled by the two atoms' covalent radii, and any within the sum of those radii.

## The course of the search

Of the states, 40 lie within 5 meV/atom of the lowest, 124 within 10, 537 within 25, 779 within 50 and 783 within 100. After the first search, 3 more lineages each began from starts of their own, and then all were merged. Before the merger the first search ended at +1.2 meV/atom, and the others at 0.0, +3.1 and +4.9. No start reached the lowest state directly: it came from changing or reordering another, so a lower state may well exist. Within 50 meV/atom of it, starts reached 766 states, 520 of them only once and 47 twice. By the Chao1 estimate about 2811 more in that range were missed.

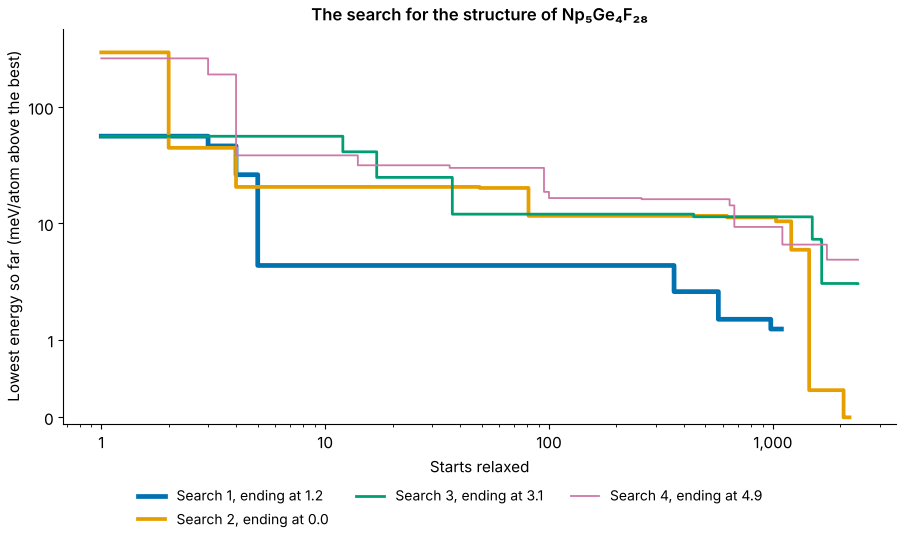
The lowest energy against the number of starts in 4 independent searches, which ended at 1.2, 0.0, 3.1 and 4.9 meV/atom above the lowest state. They were then merged, and 1,320 more starts, not shown, found nothing lower. The energy axis is linear up to 1 meV/atom and logarithmic above.

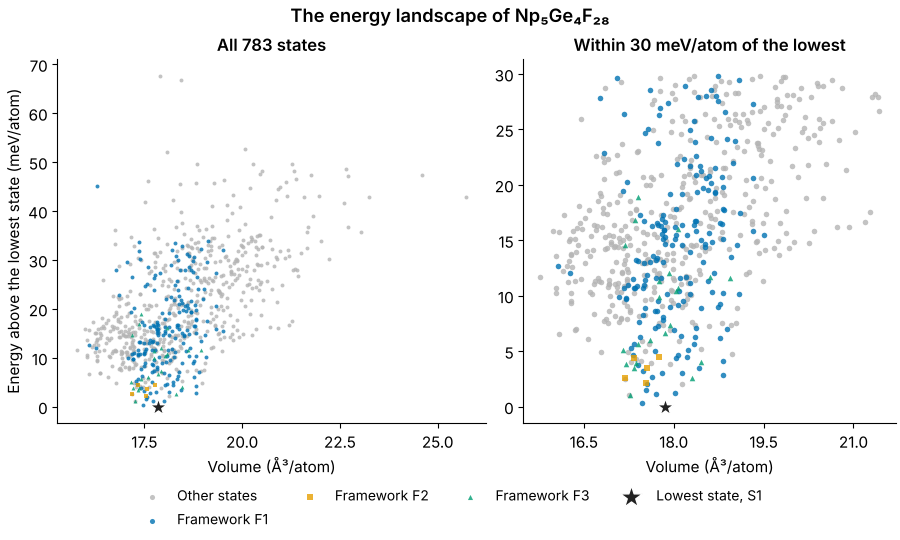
The energy and volume of the 783 states that the search relaxed fully, of which 634 lie within 30 meV/atom of the lowest. The lowest, S1, has space group P1 and 17.85 Å³/atom. Only the lower starts were followed to the end, so high states are under-counted. A framework's colour marks any state that loosely matches its geometry, in a cell of any size.

## The low-lying structures

S1, with 37 atoms in the cell that was calculated:
P1; a 8.389, b 8.601, c 10.708, α 68.6, β 67.7, γ 88.4
Np 0.570 0.447 0.054
Np 0.472 0.977 0.978
Np 0.123 0.644 0.936
Np 0.236 0.778 0.468
Np 0.986 0.131 0.955
Ge 0.055 0.257 0.302
Ge 0.446 0.304 0.495
Ge 0.613 0.861 0.614
Ge 0.795 0.412 0.621
F 0.486 0.853 0.447
F 0.996 0.706 0.476
F 0.122 0.665 0.713
F 0.331 0.887 0.225
F 0.615 0.427 0.516
F 0.619 0.896 0.789
F 0.244 0.800 0.022
F 0.619 0.097 0.521
F 0.366 0.537 0.954
F 0.460 0.208 0.045
F 0.523 0.696 0.072
F 0.763 0.257 0.066
F 0.155 0.015 0.465
F 0.324 0.539 0.463
F 0.648 0.208 0.765
F 0.024 0.490 0.181
F 0.034 0.905 0.887
F 0.364 0.829 0.727
F 0.703 0.511 0.824
F 0.839 0.590 0.999
F 0.287 0.353 0.252
F 0.961 0.308 0.475
F 0.580 0.381 0.288
F 0.721 0.994 0.004
F 0.284 0.126 0.883
F 0.101 0.375 0.948
F 0.976 0.997 0.160
F 0.992 0.282 0.746
Np has 6 to 8 F at 2.05–2.42 Å; Ge has 3 or 4 F at 1.90–2.27 Å.
Volume 17.85 Å³/atom. Energy 0.0 meV/atom.
By those neighbours, the Np polyhedra share corners with one another and form a three-dimensional network; the Ge polyhedra share corners with one another and form isolated groups. All the bonds between cations and anions together form a three-dimensional network.

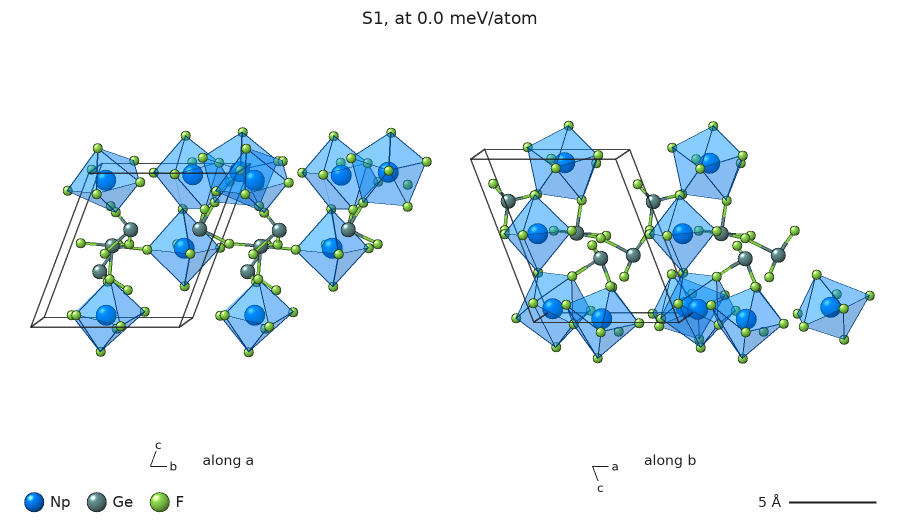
S1, at 0.0 meV/atom, seen along a (left) and along b (right), with its conventional cell outlined. Polyhedra are drawn round Np.

S2, with 37 atoms in the cell that was calculated:
P1; a 8.587, b 8.699, c 9.962, α 68.7, β 70.2, γ 89.7
Np 0.571 0.453 0.951
Np 0.034 0.558 0.041
Np 0.417 0.932 0.006
Np 0.204 0.777 0.523
Np 0.916 0.069 0.010
Ge 0.830 0.942 0.523
Ge 0.640 0.547 0.538
Ge 0.068 0.321 0.471
Ge 0.594 0.243 0.385
F 0.446 0.688 0.535
F 0.995 0.835 0.410
F 0.316 0.012 0.472
F 0.111 0.537 0.560
F 0.504 0.406 0.469
F 0.989 0.149 0.396
F 0.237 0.770 0.976
F 0.843 0.336 0.559
F 0.517 0.684 0.008
F 0.810 0.558 0.965
F 0.299 0.466 0.997
F 0.769 0.283 0.921
F 0.335 0.820 0.265
F 0.149 0.668 0.779
F 0.794 0.403 0.257
F 0.517 0.035 0.768
F 0.162 0.029 0.044
F 0.082 0.499 0.267
F 0.511 0.337 0.214
F 0.449 0.175 0.032
F 0.692 0.647 0.715
F 0.967 0.884 0.649
F 0.518 0.400 0.742
F 0.015 0.311 0.020
F 0.919 0.782 0.076
F 0.680 0.958 0.001
F 0.046 0.125 0.779
F 0.774 0.022 0.242
Np has 7 or 8 F at 2.06–2.47 Å; Ge has 3 F at 1.86–2.12 Å.
Volume 17.48 Å³/atom. Energy +0.4 meV/atom.
By those neighbours, the Np polyhedra share corners with one another and form a three-dimensional network; the Ge polyhedra share corners with one another and form isolated groups. All the bonds between cations and anions together form a three-dimensional network.

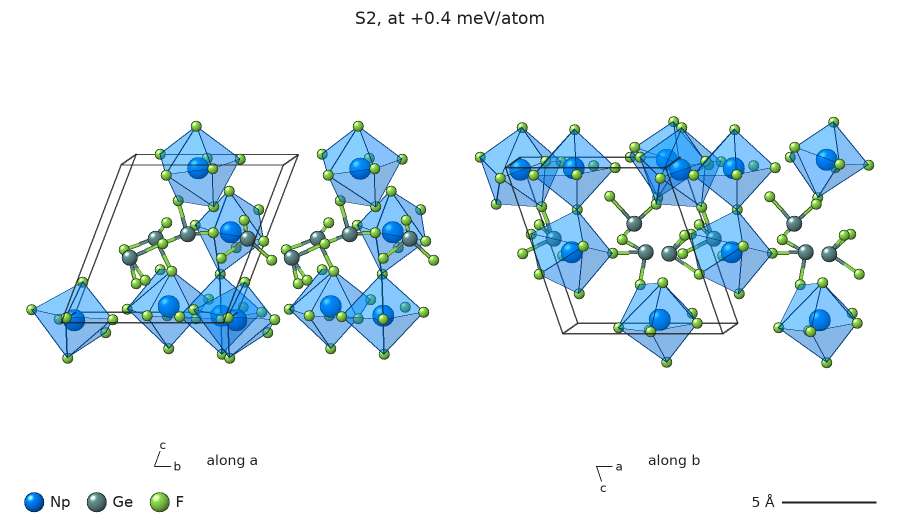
S2, at +0.4 meV/atom, seen along a (left) and along b (right), with its conventional cell outlined. Polyhedra are drawn round Np.

S3, with 37 atoms in the cell that was calculated:
P1; a 8.605, b 8.628, c 8.721, α 80.7, β 88.8, γ 87.5
Np 0.334 0.564 0.525
Np 0.453 0.074 0.409
Np 0.963 0.960 0.556
Np 0.598 0.020 0.912
Np 0.097 0.979 0.055
Ge 0.121 0.477 0.027
Ge 0.886 0.447 0.409
Ge 0.521 0.436 0.134
Ge 0.749 0.549 0.775
F 0.578 0.546 0.597
F 0.289 0.505 0.762
F 0.630 0.309 0.299
F 0.875 0.420 0.660
F 0.423 0.578 0.278
F 0.951 0.430 0.172
F 0.789 0.054 0.725
F 0.111 0.480 0.430
F 0.489 0.035 0.671
F 0.203 0.062 0.516
F 0.703 0.006 0.447
F 0.266 0.999 0.240
F 0.589 0.265 0.902
F 0.820 0.741 0.638
F 0.392 0.313 0.508
F 0.609 0.776 0.934
F 0.839 0.987 0.025
F 0.933 0.226 0.452
F 0.363 0.289 0.198
F 0.559 0.025 0.169
F 0.131 0.749 0.549
F 0.974 0.573 0.882
F 0.429 0.815 0.471
F 0.977 0.946 0.303
F 0.065 0.940 0.802
F 0.336 0.996 0.944
F 0.120 0.729 0.104
F 0.079 0.231 0.989
Np has 7 to 9 F at 2.08–2.63 Å; Ge has 3 or 4 F at 1.87–2.24 Å.
Volume 17.25 Å³/atom. Energy +1.0 meV/atom.
By those neighbours, the Np polyhedra share corners with one another and form a three-dimensional network; the Ge polyhedra share corners with one another and form isolated groups and chains. All the bonds between cations and anions together form a three-dimensional network.

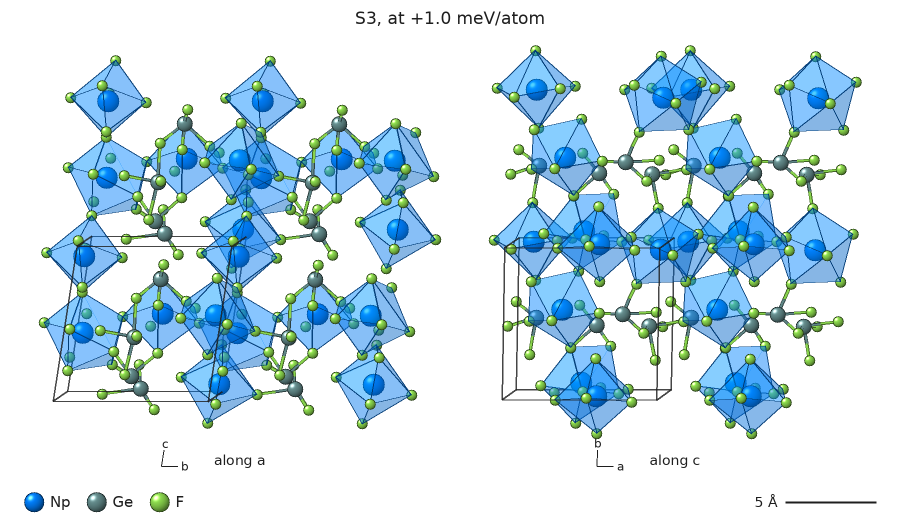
S3, at +1.0 meV/atom, seen along a (left) and along c (right), with its conventional cell outlined. Polyhedra are drawn round Np.

S4, with 37 atoms in the cell that was calculated:
P1; a 8.643, b 8.674, c 8.689, α 88.7, β 79.7, γ 85.3
Np 0.443 0.657 0.475
Np 0.934 0.553 0.577
Np 0.041 0.036 0.437
Np 0.987 0.399 0.073
Np 0.020 0.899 0.941
Ge 0.540 0.857 0.980
Ge 0.549 0.095 0.604
Ge 0.531 0.485 0.891
Ge 0.454 0.243 0.226
F 0.456 0.414 0.400
F 0.507 0.705 0.236
F 0.597 0.319 0.762
F 0.581 0.117 0.337
F 0.411 0.587 0.726
F 0.604 0.000 0.810
F 0.958 0.214 0.266
F 0.540 0.867 0.553
F 0.987 0.511 0.313
F 0.940 0.797 0.470
F 0.973 0.301 0.552
F 0.972 0.743 0.757
F 0.741 0.424 0.092
F 0.259 0.175 0.363
F 0.695 0.575 0.486
F 0.232 0.360 0.038
F 0.986 0.157 0.968
F 0.775 0.072 0.539
F 0.714 0.587 0.784
F 0.999 0.443 0.816
F 0.255 0.862 0.447
F 0.439 0.021 0.103
F 0.191 0.570 0.528
F 0.054 0.021 0.689
F 0.063 0.934 0.190
F 0.029 0.658 0.039
F 0.267 0.881 0.882
F 0.763 0.899 0.030
Np has 7 or 8 F at 2.08–2.51 Å; Ge has 3 or 4 F at 1.84–2.29 Å (uncounted ones from 2.25).
Volume 17.26 Å³/atom. Energy +1.1 meV/atom.
By those neighbours, the Np polyhedra share corners with one another and form a three-dimensional network; the Ge polyhedra share corners with one another and form isolated groups. All the bonds between cations and anions together form a three-dimensional network.

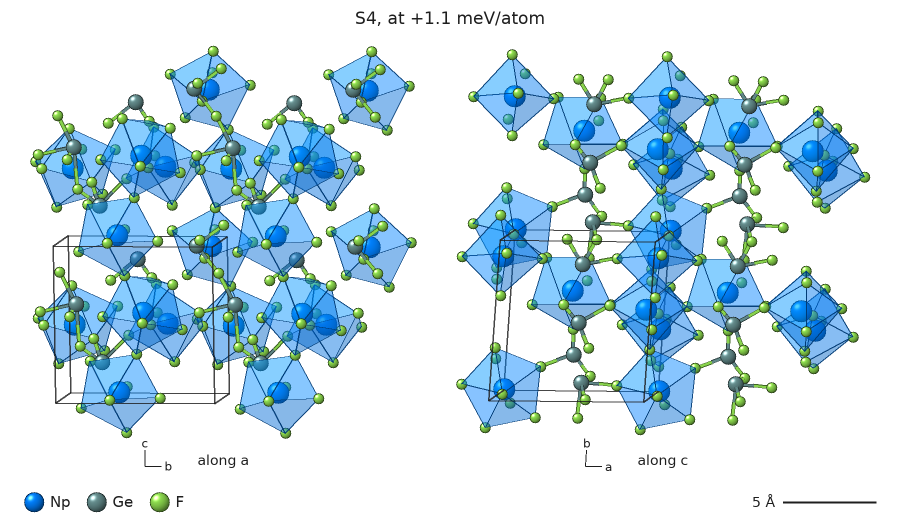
S4, at +1.1 meV/atom, seen along a (left) and along c (right), with its conventional cell outlined. Polyhedra are drawn round Np.

S5, with 37 atoms in the cell that was calculated:
P1; a 8.435, b 8.512, c 10.390, α 106.1, β 112.4, γ 91.6
Np 0.458 0.550 0.054
Np 0.902 0.349 0.969
Np 0.563 0.034 0.982
Np 0.769 0.202 0.477
Np 0.040 0.845 0.935
Ge 0.288 0.214 0.649
Ge 0.507 0.629 0.656
Ge 0.952 0.605 0.392
Ge 0.349 0.854 0.401
F 0.618 0.391 0.484
F 0.068 0.279 0.630
F 0.522 0.036 0.441
F 0.902 0.390 0.405
F 0.536 0.774 0.539
F 0.877 0.987 0.454
F 0.833 0.203 0.100
F 0.282 0.555 0.519
F 0.692 0.493 0.997
F 0.494 0.294 0.062
F 0.570 0.791 0.054
F 0.236 0.666 0.931
F 0.646 0.106 0.234
F 0.815 0.271 0.719
F 0.925 0.591 0.917
F 0.634 0.165 0.842
F 0.772 0.885 0.928
F 0.004 0.515 0.217
F 0.702 0.592 0.269
F 0.406 0.722 0.249
F 0.379 0.426 0.804
F 0.296 0.106 0.782
F 0.008 0.110 0.925
F 0.428 0.819 0.763
F 0.193 0.425 0.038
F 0.309 0.984 0.995
F 0.949 0.770 0.710
F 0.127 0.908 0.162
Np has 7 to 9 F at 2.05–2.64 Å; Ge has 3 F at 1.84–2.02 Å.
Volume 17.71 Å³/atom. Energy +1.2 meV/atom.
By those neighbours, the Np polyhedra share corners and edges with one another and form a three-dimensional network; the Ge polyhedra share corners with one another and form isolated groups. All the bonds between cations and anions together form a three-dimensional network.

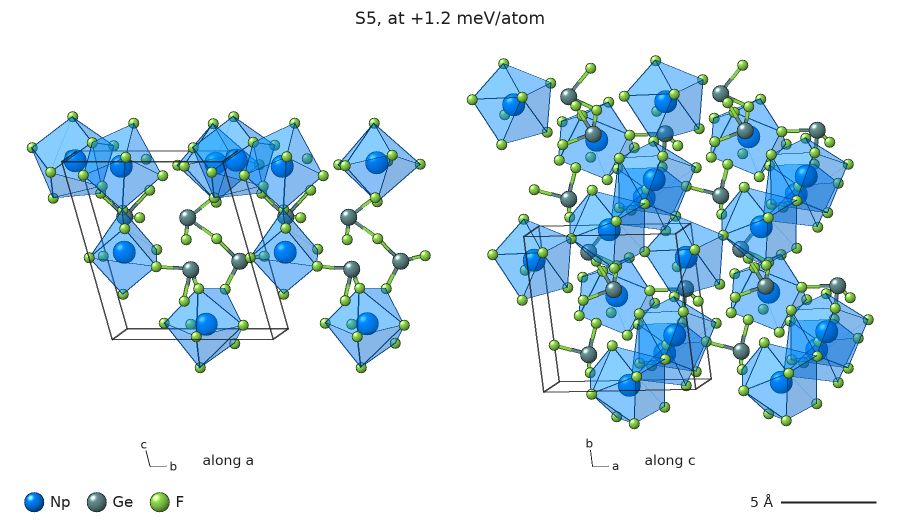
S5, at +1.2 meV/atom, seen along a (left) and along c (right), with its conventional cell outlined. Polyhedra are drawn round Np.

S6, with 37 atoms in the cell that was calculated:
P1; a 8.378, b 8.720, c 9.308, α 85.3, β 80.6, γ 84.7
Np 0.274 0.006 0.095
Np 0.935 0.013 0.769
Np 0.728 0.139 0.207
Np 0.899 0.514 0.888
Np 0.379 0.495 0.022
Ge 0.192 0.697 0.480
Ge 0.074 0.307 0.414
Ge 0.719 0.747 0.507
Ge 0.474 0.119 0.680
F 0.218 0.850 0.308
F 0.463 0.019 0.880
F 0.328 0.758 0.030
F 0.218 0.167 0.297
F 0.778 0.036 0.985
F 0.507 0.926 0.598
F 0.105 0.536 0.016
F 0.766 0.544 0.713
F 0.849 0.353 0.109
F 0.912 0.770 0.886
F 0.973 0.678 0.443
F 0.567 0.220 0.385
F 0.637 0.577 0.001
F 0.556 0.290 0.075
F 0.808 0.859 0.636
F 0.506 0.998 0.181
F 0.148 0.998 0.880
F 0.096 0.528 0.715
F 0.267 0.256 0.012
F 0.929 0.266 0.833
F 0.005 0.041 0.149
F 0.123 0.859 0.614
F 0.323 0.500 0.247
F 0.428 0.490 0.800
F 0.756 0.915 0.350
F 0.706 0.138 0.691
F 0.080 0.161 0.583
F 0.889 0.215 0.378
Np has 7 or 8 F at 2.04–2.42 Å; Ge has 3 F at 1.89–2.16 Å.
Volume 18.01 Å³/atom. Energy +1.2 meV/atom.
By those neighbours, the Np polyhedra share corners with one another and form sheets; the Ge polyhedra share corners with one another and form isolated groups. All the bonds between cations and anions together form a three-dimensional network.

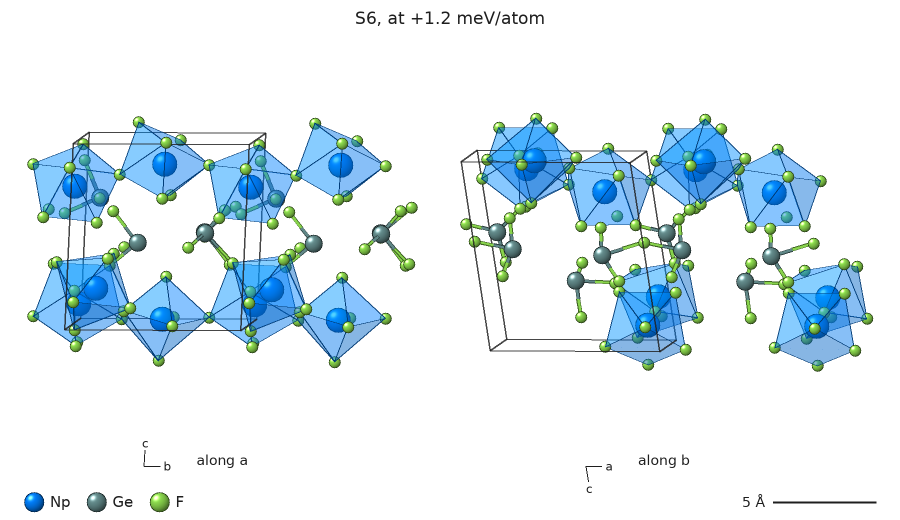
S6, at +1.2 meV/atom, seen along a (left) and along b (right), with its conventional cell outlined. Polyhedra are drawn round Np.

S7, with 37 atoms in the cell that was calculated:
P1; a 8.542, b 8.583, c 8.946, α 85.3, β 83.2, γ 87.7
Np 0.725 0.029 0.900
Np 0.077 0.980 0.233
Np 0.239 0.104 0.762
Np 0.170 0.497 0.078
Np 0.634 0.523 0.039
Ge 0.720 0.746 0.528
Ge 0.900 0.319 0.524
Ge 0.196 0.660 0.588
Ge 0.524 0.099 0.320
F 0.728 0.893 0.676
F 0.558 0.003 0.123
F 0.718 0.772 0.974
F 0.762 0.211 0.682
F 0.214 0.992 0.000
F 0.543 0.895 0.433
F 0.178 0.607 0.855
F 0.145 0.469 0.315
F 0.244 0.310 0.882
F 0.078 0.740 0.141
F 0.977 0.666 0.620
F 0.377 0.183 0.560
F 0.396 0.652 0.061
F 0.418 0.366 0.101
F 0.180 0.802 0.399
F 0.484 0.054 0.825
F 0.873 0.010 0.100
F 0.906 0.499 0.047
F 0.712 0.266 0.986
F 0.078 0.235 0.150
F 0.981 0.028 0.810
F 0.858 0.860 0.378
F 0.622 0.534 0.809
F 0.641 0.526 0.269
F 0.239 0.874 0.668
F 0.307 0.070 0.301
F 0.978 0.124 0.441
F 0.069 0.297 0.647
Np has 7 or 8 F at 2.07–2.48 Å; Ge has 3 F at 1.86–2.15 Å.
Volume 17.53 Å³/atom. Energy +1.5 meV/atom.
By those neighbours, the Np polyhedra share corners and edges with one another and form sheets; the Ge polyhedra share corners with one another and form isolated groups. All the bonds between cations and anions together form a three-dimensional network.

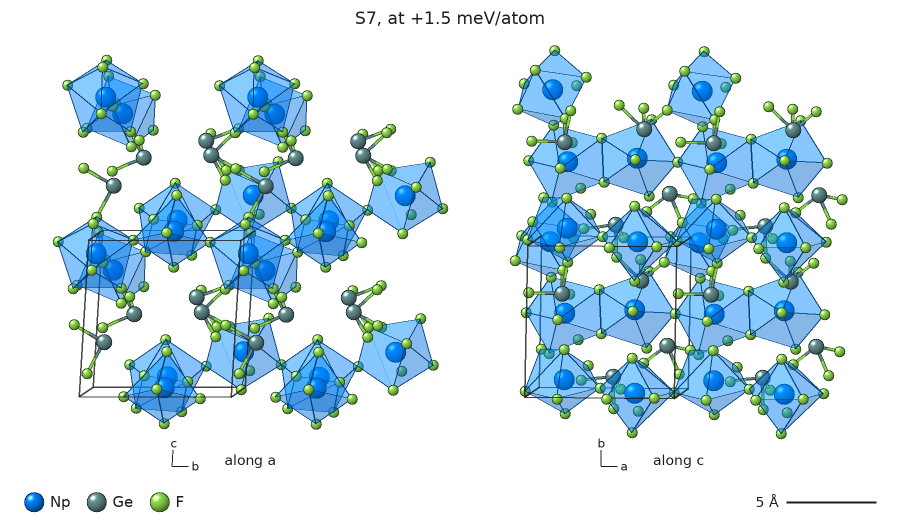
S7, at +1.5 meV/atom, seen along a (left) and along c (right), with its conventional cell outlined. Polyhedra are drawn round Np.

S8, with 37 atoms in the cell that was calculated:
P1; a 8.527, b 8.607, c 8.969, α 86.6, β 81.8, γ 86.7
Np 0.724 0.054 0.896
Np 0.074 0.014 0.222
Np 0.240 0.125 0.749
Np 0.170 0.530 0.060
Np 0.633 0.551 0.025
Ge 0.710 0.780 0.511
Ge 0.883 0.342 0.522
Ge 0.196 0.639 0.508
Ge 0.514 0.145 0.316
F 0.738 0.914 0.668
F 0.552 0.040 0.115
F 0.715 0.800 0.969
F 0.755 0.236 0.684
F 0.212 0.022 0.992
F 0.551 0.945 0.422
F 0.190 0.635 0.846
F 0.080 0.274 0.160
F 0.216 0.333 0.874
F 0.075 0.770 0.129
F 0.978 0.647 0.567
F 0.387 0.220 0.553
F 0.394 0.682 0.056
F 0.415 0.396 0.072
F 0.165 0.523 0.318
F 0.485 0.087 0.820
F 0.871 0.044 0.094
F 0.907 0.528 0.033
F 0.716 0.294 0.981
F 0.948 0.144 0.429
F 0.983 0.050 0.802
F 0.862 0.875 0.364
F 0.632 0.561 0.795
F 0.630 0.551 0.256
F 0.183 0.830 0.384
F 0.297 0.102 0.305
F 0.272 0.912 0.654
F 0.066 0.307 0.622
Np has 7 or 8 F at 2.06–2.45 Å; Ge has 3 F at 1.86–2.11 Å.
Volume 17.56 Å³/atom. Energy +2.1 meV/atom.
By those neighbours, the Np polyhedra share corners and edges with one another and form sheets; the Ge polyhedra share corners with one another and form isolated groups. All the bonds between cations and anions together form a three-dimensional network.

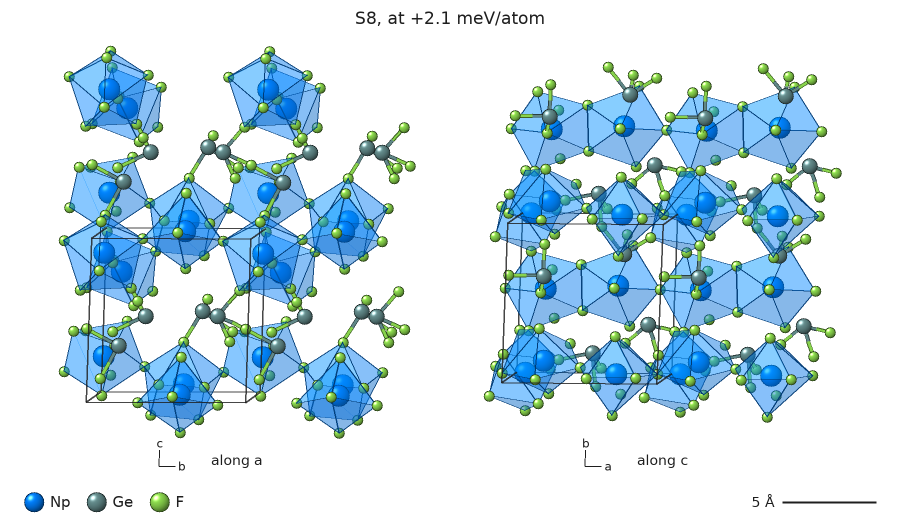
S8, at +2.1 meV/atom, seen along a (left) and along c (right), with its conventional cell outlined. Polyhedra are drawn round Np.

S9, with 37 atoms in the cell that was calculated:
P1; a 8.786, b 8.930, c 8.943, α 93.3, β 94.1, γ 105.9
Np 0.678 0.929 0.086
Np 0.048 0.023 0.750
Np 0.187 0.935 0.207
Np 0.242 0.511 0.980
Np 0.713 0.439 0.999
Ge 0.748 0.232 0.495
Ge 0.843 0.699 0.426
Ge 0.239 0.362 0.459
Ge 0.444 0.872 0.638
F 0.727 0.087 0.323
F 0.540 0.912 0.855
F 0.690 0.189 0.032
F 0.700 0.780 0.300
F 0.179 0.027 0.983
F 0.549 0.081 0.580
F 0.237 0.456 0.203
F 0.264 0.577 0.761
F 0.466 0.700 0.062
F 0.968 0.460 0.996
F 0.022 0.333 0.425
F 0.283 0.861 0.405
F 0.119 0.271 0.869
F 0.449 0.397 0.971
F 0.203 0.202 0.603
F 0.442 0.981 0.160
F 0.852 0.001 0.901
F 0.173 0.733 0.046
F 0.748 0.695 0.000
F 0.961 0.781 0.751
F 0.944 0.977 0.178
F 0.860 0.126 0.627
F 0.710 0.458 0.234
F 0.699 0.407 0.767
F 0.247 0.178 0.315
F 0.278 0.950 0.710
F 0.977 0.912 0.493
F 0.987 0.710 0.273
Np has 6 to 9 F at 2.07–2.43 Å; Ge has 3 F at 1.85–2.11 Å.
Volume 18.14 Å³/atom. Energy +2.1 meV/atom.
By those neighbours, the Np polyhedra share corners with one another and form sheets; the Ge polyhedra share corners with one another and form isolated groups. All the bonds between cations and anions together form a three-dimensional network.

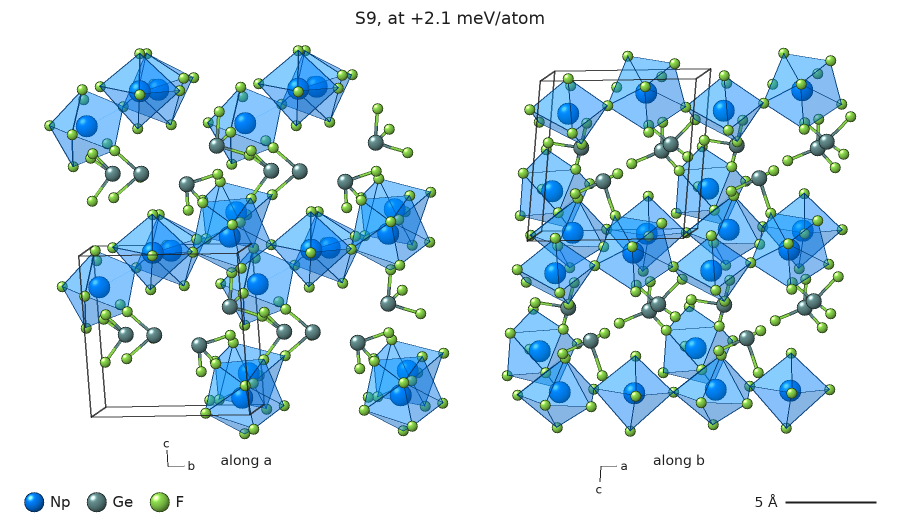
S9, at +2.1 meV/atom, seen along a (left) and along b (right), with its conventional cell outlined. Polyhedra are drawn round Np.

S10, with 37 atoms in the cell that was calculated:
P1; a 8.496, b 8.600, c 8.972, α 93.6, β 96.9, γ 92.1
Np 0.300 0.935 0.028
Np 0.909 0.269 0.970
Np 0.808 0.769 0.077
Np 0.810 0.030 0.519
Np 0.352 0.994 0.532
Ge 0.293 0.488 0.795
Ge 0.130 0.518 0.351
Ge 0.739 0.542 0.654
Ge 0.521 0.399 0.179
F 0.278 0.688 0.891
F 0.431 0.149 0.090
F 0.314 0.991 0.788
F 0.271 0.572 0.219
F 0.810 0.021 0.993
F 0.457 0.445 0.966
F 0.809 0.796 0.567
F 0.798 0.260 0.461
F 0.838 0.941 0.280
F 0.927 0.133 0.745
F 0.954 0.540 0.686
F 0.656 0.603 0.193
F 0.601 0.035 0.664
F 0.562 0.990 0.389
F 0.728 0.359 0.790
F 0.543 0.844 0.054
F 0.119 0.112 0.016
F 0.084 0.008 0.518
F 0.268 0.942 0.273
F 0.034 0.341 0.207
F 0.051 0.816 0.021
F 0.141 0.385 0.899
F 0.348 0.754 0.542
F 0.352 0.233 0.522
F 0.715 0.694 0.834
F 0.707 0.301 0.111
F 0.894 0.529 0.010
F 0.981 0.668 0.279
Np has 7 or 8 F at 2.07–2.42 Å; Ge has 3 or 4 F at 1.82–2.32 Å.
Volume 17.54 Å³/atom. Energy +2.2 meV/atom.
By those neighbours, the Np polyhedra share corners and edges with one another and form a three-dimensional network; the Ge polyhedra share corners with one another and form isolated groups. All the bonds between cations and anions together form a three-dimensional network.

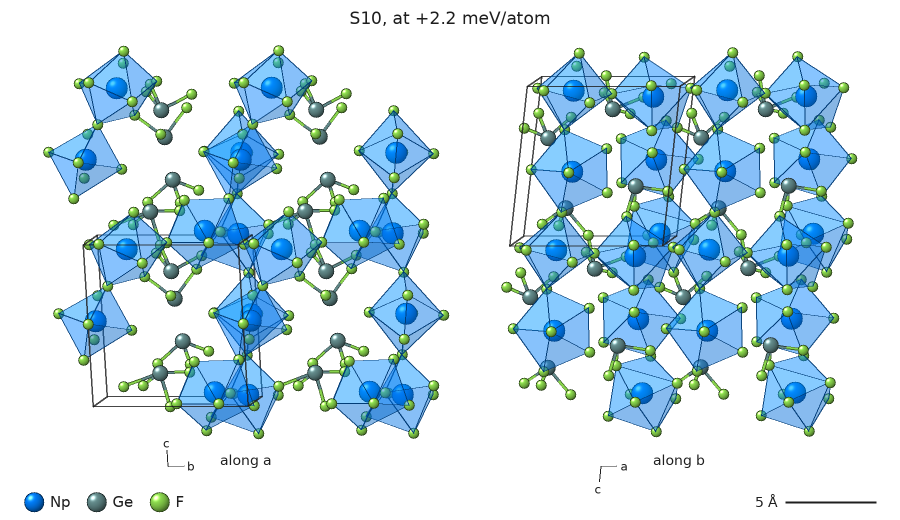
S10, at +2.2 meV/atom, seen along a (left) and along b (right), with its conventional cell outlined. Polyhedra are drawn round Np.

S11, with 37 atoms in the cell that was calculated:
P1; a 8.471, b 8.617, c 8.755, α 89.7, β 84.6, γ 89.1
Np 0.821 0.617 0.415
Np 0.271 0.009 0.117
Np 0.923 0.967 0.768
Np 0.821 0.467 0.922
Np 0.356 0.507 0.979
Ge 0.302 0.722 0.506
Ge 0.122 0.297 0.489
Ge 0.458 0.073 0.694
Ge 0.756 0.054 0.220
F 0.293 0.883 0.345
F 0.449 0.972 0.887
F 0.277 0.753 0.048
F 0.215 0.200 0.307
F 0.784 0.989 0.005
F 0.469 0.873 0.594
F 0.853 0.573 0.164
F 0.835 0.511 0.660
F 0.771 0.296 0.098
F 0.897 0.728 0.866
F 0.070 0.652 0.397
F 0.588 0.550 0.442
F 0.596 0.620 0.993
F 0.582 0.367 0.871
F 0.830 0.819 0.581
F 0.513 0.054 0.180
F 0.128 0.007 0.898
F 0.088 0.477 0.951
F 0.301 0.244 0.998
F 0.918 0.236 0.814
F 0.023 0.988 0.193
F 0.148 0.836 0.644
F 0.353 0.481 0.213
F 0.350 0.561 0.748
F 0.730 0.830 0.295
F 0.684 0.071 0.691
F 0.023 0.104 0.548
F 0.936 0.360 0.394
Np has 7 or 8 F at 2.05–2.42 Å; Ge has 3 or 5 F at 1.89–2.34 Å (uncounted ones from 2.35).
Volume 17.19 Å³/atom. Energy +2.5 meV/atom.
By those neighbours, the Np polyhedra share corners and edges with one another and form a three-dimensional network; the Ge polyhedra share corners with one another and form isolated groups. All the bonds between cations and anions together form a three-dimensional network.

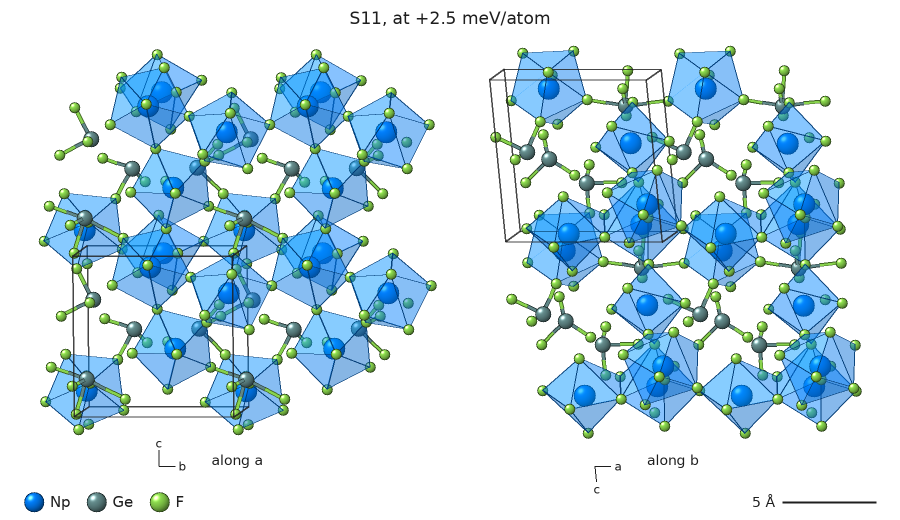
S11, at +2.5 meV/atom, seen along a (left) and along b (right), with its conventional cell outlined. Polyhedra are drawn round Np.

S12, with 37 atoms in the cell that was calculated:
P1; a 8.487, b 8.489, c 8.897, α 91.6, β 96.0, γ 93.7
Np 0.290 0.912 0.045
Np 0.919 0.264 0.966
Np 0.794 0.760 0.076
Np 0.810 0.028 0.519
Np 0.352 0.998 0.548
Ge 0.319 0.486 0.790
Ge 0.154 0.544 0.329
Ge 0.731 0.535 0.653
Ge 0.525 0.360 0.180
F 0.285 0.682 0.880
F 0.437 0.135 0.084
F 0.306 0.987 0.800
F 0.269 0.652 0.184
F 0.805 0.014 0.990
F 0.464 0.433 0.973
F 0.791 0.787 0.563
F 0.814 0.263 0.460
F 0.829 0.934 0.280
F 0.930 0.128 0.744
F 0.945 0.541 0.686
F 0.659 0.584 0.201
F 0.602 0.025 0.672
F 0.559 0.013 0.395
F 0.726 0.343 0.797
F 0.537 0.833 0.065
F 0.118 0.105 0.033
F 0.080 0.001 0.523
F 0.262 0.957 0.290
F 0.070 0.365 0.192
F 0.038 0.808 0.002
F 0.148 0.377 0.879
F 0.351 0.753 0.549
F 0.354 0.242 0.544
F 0.699 0.682 0.835
F 0.720 0.283 0.125
F 0.890 0.523 0.008
F 0.979 0.669 0.277
Np has 7 or 8 F at 2.07–2.57 Å; Ge has 3 or 4 F at 1.80–2.14 Å.
Volume 17.18 Å³/atom. Energy +2.6 meV/atom.
By those neighbours, the Np polyhedra share corners and edges with one another and form a three-dimensional network; the Ge polyhedra share corners with one another and form isolated groups. All the bonds between cations and anions together form a three-dimensional network.

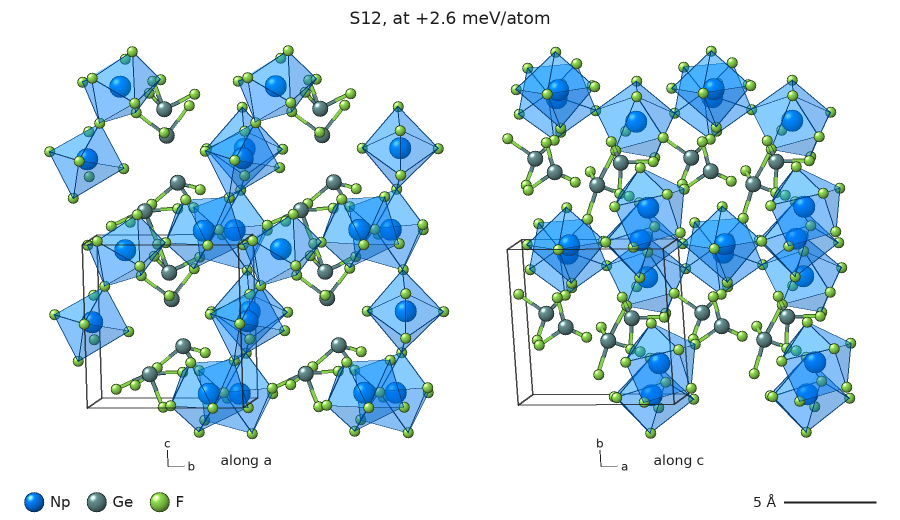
S12, at +2.6 meV/atom, seen along a (left) and along c (right), with its conventional cell outlined. Polyhedra are drawn round Np.

S13, with 37 atoms in the cell that was calculated:
P1; a 8.531, b 8.904, c 9.052, α 91.9, β 95.8, γ 97.8
Np 0.709 0.979 0.087
Np 0.057 0.010 0.751
Np 0.207 0.915 0.216
Np 0.214 0.472 0.972
Np 0.677 0.480 0.000
Ge 0.762 0.265 0.490
Ge 0.860 0.720 0.429
Ge 0.229 0.334 0.461
Ge 0.496 0.897 0.650
F 0.730 0.127 0.324
F 0.545 0.950 0.875
F 0.708 0.226 0.038
F 0.719 0.823 0.303
F 0.184 0.991 0.983
F 0.534 0.095 0.592
F 0.215 0.412 0.193
F 0.215 0.528 0.752
F 0.201 0.710 0.072
F 0.097 0.245 0.878
F 0.001 0.328 0.429
F 0.325 0.836 0.408
F 0.425 0.336 0.972
F 0.464 0.613 0.010
F 0.199 0.194 0.617
F 0.460 0.966 0.164
F 0.859 0.016 0.896
F 0.943 0.483 0.983
F 0.753 0.742 0.018
F 0.968 0.782 0.756
F 0.966 0.002 0.183
F 0.860 0.134 0.622
F 0.706 0.490 0.233
F 0.653 0.468 0.772
F 0.244 0.146 0.335
F 0.283 0.919 0.697
F 0.990 0.914 0.499
F 0.009 0.722 0.283
Np has 7 or 8 F at 2.06–2.46 Å; Ge has 3 F at 1.85–2.17 Å.
Volume 18.30 Å³/atom. Energy +2.6 meV/atom.
By those neighbours, the Np polyhedra share corners and edges with one another and form sheets; the Ge polyhedra share corners with one another and form isolated groups. All the bonds between cations and anions together form a three-dimensional network.

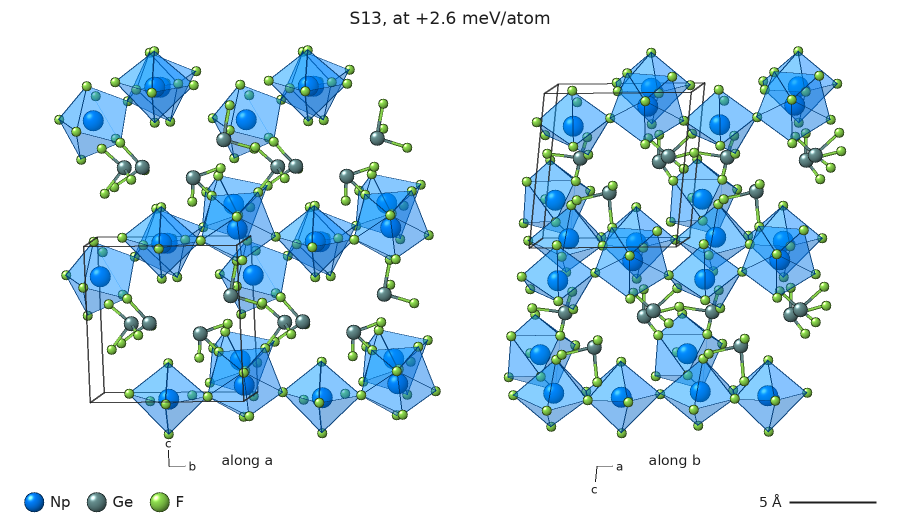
S13, at +2.6 meV/atom, seen along a (left) and along b (right), with its conventional cell outlined. Polyhedra are drawn round Np.

S14, with 37 atoms in the cell that was calculated:
P1; a 8.459, b 8.574, c 9.069, α 88.5, β 83.2, γ 88.1
Np 0.727 0.011 0.884
Np 0.057 0.000 0.229
Np 0.232 0.112 0.763
Np 0.194 0.501 0.091
Np 0.659 0.509 0.029
Ge 0.747 0.723 0.509
Ge 0.902 0.304 0.539
Ge 0.210 0.642 0.645
Ge 0.556 0.080 0.317
F 0.714 0.868 0.668
F 0.572 0.003 0.115
F 0.720 0.757 0.954
F 0.755 0.183 0.671
F 0.196 0.016 0.993
F 0.601 0.867 0.399
F 0.191 0.632 0.860
F 0.171 0.497 0.322
F 0.250 0.326 0.890
F 0.109 0.750 0.154
F 0.992 0.666 0.649
F 0.359 0.203 0.573
F 0.420 0.646 0.051
F 0.437 0.363 0.107
F 0.920 0.834 0.403
F 0.478 0.051 0.824
F 0.887 0.970 0.067
F 0.933 0.500 0.041
F 0.738 0.249 0.979
F 0.095 0.252 0.170
F 0.981 0.012 0.787
F 0.789 0.119 0.307
F 0.642 0.497 0.804
F 0.669 0.532 0.254
F 0.255 0.874 0.659
F 0.279 0.974 0.308
F 0.031 0.125 0.470
F 0.044 0.308 0.691
Np has 7 or 8 F at 2.07–2.49 Å; Ge has 3 F at 1.84–2.05 Å.
Volume 17.64 Å³/atom. Energy +2.7 meV/atom.
By those neighbours, the Np polyhedra share corners and edges with one another and form sheets; the Ge polyhedra share corners with one another and form isolated groups. All the bonds between cations and anions together form a three-dimensional network.

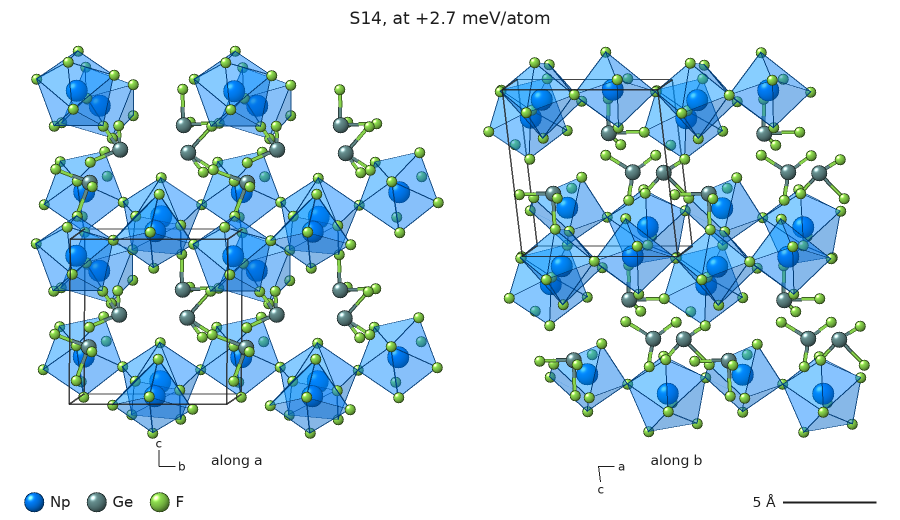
S14, at +2.7 meV/atom, seen along a (left) and along b (right), with its conventional cell outlined. Polyhedra are drawn round Np.

S15, with 37 atoms in the cell that was calculated:
P1; a 8.380, b 8.645, c 10.937, α 112.3, β 106.7, γ 90.4
Np 0.586 0.451 0.942
Np 0.132 0.373 0.069
Np 0.459 0.972 0.973
Np 0.178 0.720 0.510
Np 0.989 0.859 0.032
Ge 0.698 0.811 0.320
Ge 0.553 0.125 0.585
Ge 0.095 0.234 0.650
Ge 0.554 0.437 0.418
F 0.290 0.855 0.430
F 0.914 0.776 0.426
F 0.404 0.566 0.517
F 0.147 0.016 0.643
F 0.469 0.235 0.457
F 0.064 0.557 0.564
F 0.256 0.136 0.964
F 0.755 0.095 0.541
F 0.376 0.455 0.037
F 0.547 0.181 0.916
F 0.485 0.698 0.957
F 0.788 0.636 0.952
F 0.352 0.828 0.745
F 0.104 0.526 0.286
F 0.111 0.628 0.067
F 0.370 0.368 0.251
F 0.271 0.901 0.066
F 0.052 0.297 0.827
F 0.334 0.336 0.752
F 0.649 0.347 0.734
F 0.703 0.584 0.175
F 0.592 0.702 0.400
F 0.041 0.146 0.098
F 0.584 0.114 0.181
F 0.853 0.360 0.002
F 0.726 0.940 0.971
F 0.975 0.921 0.230
F 0.982 0.796 0.830
Np has 6 to 8 F at 2.05–2.39 Å (uncounted ones from 2.48); Ge has 3 F at 1.87–2.11 Å.
Volume 18.81 Å³/atom. Energy +2.8 meV/atom.
By those neighbours, the Np polyhedra share corners with one another and form a three-dimensional network; the Ge polyhedra share corners with one another and form isolated groups. All the bonds between cations and anions together form a three-dimensional network.

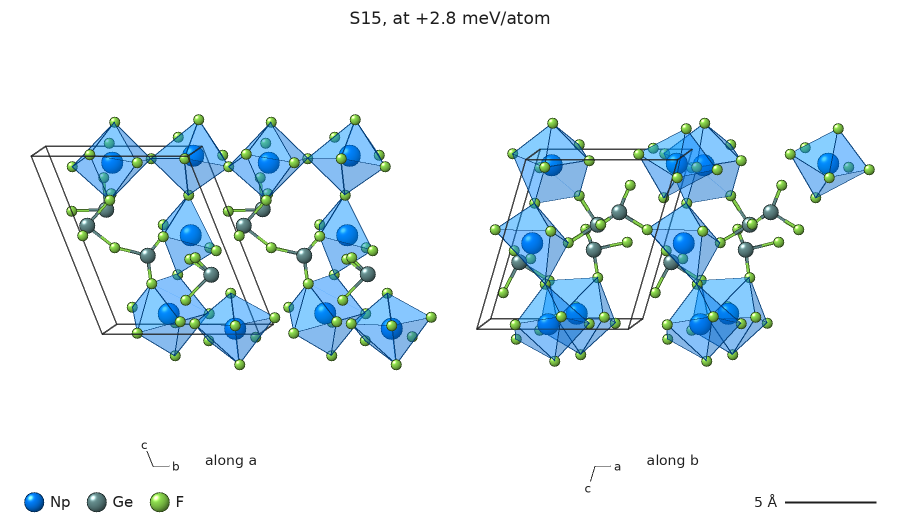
S15, at +2.8 meV/atom, seen along a (left) and along b (right), with its conventional cell outlined. Polyhedra are drawn round Np.

S16, with 37 atoms in the cell that was calculated:
P1; a 8.575, b 8.631, c 10.347, α 113.5, β 108.2, γ 90.7
Np 0.549 0.579 0.034
Np 0.390 0.053 0.980
Np 0.025 0.416 0.966
Np 0.177 0.724 0.473
Np 0.871 0.905 0.950
Ge 0.204 0.362 0.613
Ge 0.585 0.125 0.637
Ge 0.547 0.425 0.365
Ge 0.825 0.045 0.381
F 0.345 0.897 0.467
F 0.246 0.592 0.649
F 0.002 0.912 0.448
F 0.390 0.567 0.449
F 0.705 0.994 0.504
F 0.971 0.560 0.430
F 0.148 0.962 0.993
F 0.505 0.237 0.516
F 0.176 0.209 0.901
F 0.293 0.549 0.041
F 0.793 0.489 0.044
F 0.678 0.697 0.922
F 0.114 0.575 0.223
F 0.612 0.986 0.903
F 0.507 0.294 0.988
F 0.266 0.921 0.724
F 0.919 0.185 0.986
F 0.353 0.290 0.195
F 0.577 0.564 0.259
F 0.707 0.827 0.229
F 0.412 0.411 0.780
F 0.085 0.413 0.747
F 0.417 0.800 0.993
F 0.802 0.301 0.755
F 0.595 0.120 0.191
F 0.991 0.670 0.962
F 0.824 0.811 0.724
F 0.934 0.006 0.186
Np has 7 or 8 F at 2.05–2.47 Å; Ge has 3 F at 1.84–2.07 Å.
Volume 17.81 Å³/atom. Energy +3.0 meV/atom.
By those neighbours, the Np polyhedra share corners with one another and form a three-dimensional network; the Ge polyhedra share corners with one another and form isolated groups. All the bonds between cations and anions together form a three-dimensional network.

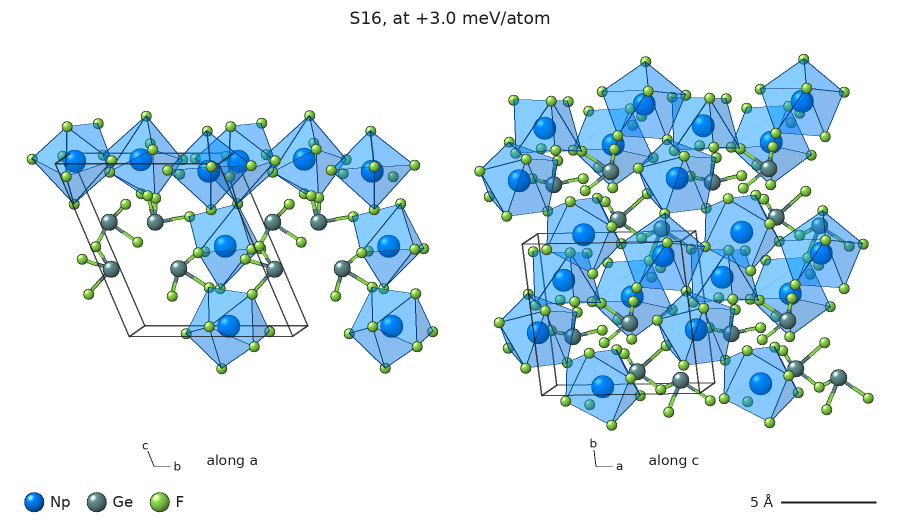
S16, at +3.0 meV/atom, seen along a (left) and along c (right), with its conventional cell outlined. Polyhedra are drawn round Np.

S17, with 37 atoms in the cell that was calculated:
P1; a 7.153, b 9.037, c 10.853, α 103.8, β 99.1, γ 91.5
Np 0.036 0.051 0.075
Np 0.742 0.020 0.415
Np 0.392 0.350 0.430
Np 0.352 0.648 0.146
Np 0.131 0.307 0.773
Ge 0.679 0.512 0.796
Ge 0.337 0.822 0.540
Ge 0.872 0.474 0.261
Ge 0.372 0.899 0.878
F 0.427 0.485 0.282
F 0.930 0.852 0.436
F 0.296 0.768 0.359
F 0.670 0.257 0.369
F 0.251 0.188 0.245
F 0.452 0.107 0.456
F 0.628 0.413 0.610
F 0.408 0.738 0.976
F 0.148 0.838 0.128
F 0.094 0.430 0.383
F 0.222 0.460 0.980
F 0.367 0.049 0.033
F 0.911 0.156 0.598
F 0.571 0.852 0.249
F 0.610 0.553 0.105
F 0.229 0.305 0.577
F 0.043 0.516 0.744
F 0.602 0.879 0.537
F 0.811 0.342 0.822
F 0.049 0.562 0.178
F 0.911 0.043 0.263
F 0.051 0.182 0.929
F 0.445 0.407 0.807
F 0.105 0.878 0.881
F 0.770 0.952 0.984
F 0.403 0.613 0.541
F 0.276 0.104 0.757
F 0.891 0.279 0.143
Np has 7 or 8 F at 2.07–2.48 Å; Ge has 3 F at 1.88–2.02 Å.
Volume 18.14 Å³/atom. Energy +3.1 meV/atom.
By those neighbours, the Np polyhedra share corners and edges with one another and form a three-dimensional network; no two Ge share an anion. All the bonds between cations and anions together form a three-dimensional network.

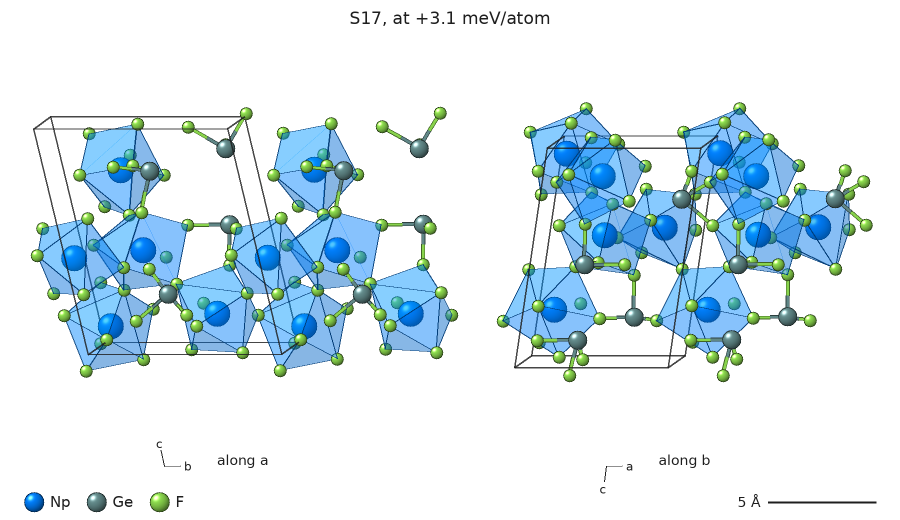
S17, at +3.1 meV/atom, seen along a (left) and along b (right), with its conventional cell outlined. Polyhedra are drawn round Np.

S18, with 37 atoms in the cell that was calculated:
P1; a 8.570, b 8.678, c 10.048, α 72.4, β 66.3, γ 89.3
Np 0.543 0.447 0.048
Np 0.088 0.624 0.961
Np 0.447 0.969 0.989
Np 0.250 0.819 0.435
Np 0.957 0.131 0.945
Ge 0.729 0.776 0.610
Ge 0.488 0.387 0.652
Ge 0.050 0.390 0.407
Ge 0.622 0.137 0.426
F 0.387 0.621 0.459
F 0.947 0.788 0.612
F 0.447 0.964 0.480
F 0.073 0.580 0.454
F 0.439 0.241 0.549
F 0.169 0.046 0.400
F 0.299 0.808 0.922
F 0.710 0.438 0.502
F 0.324 0.500 0.972
F 0.515 0.701 0.053
F 0.435 0.207 0.057
F 0.765 0.312 0.940
F 0.210 0.852 0.212
F 0.189 0.719 0.710
F 0.069 0.380 0.931
F 0.639 0.897 0.744
F 0.219 0.096 0.948
F 0.016 0.522 0.212
F 0.296 0.421 0.271
F 0.585 0.274 0.254
F 0.660 0.573 0.783
F 0.728 0.015 0.933
F 0.983 0.859 0.971
F 0.559 0.193 0.764
F 0.807 0.563 0.024
F 0.486 0.918 0.216
F 0.066 0.209 0.708
F 0.847 0.066 0.183
Np has 7 to 9 F at 2.06–2.60 Å (uncounted ones from 2.50); Ge has 3 F at 1.85–2.08 Å.
Volume 17.49 Å³/atom. Energy +3.2 meV/atom.
By those neighbours, the Np polyhedra share corners and edges with one another and form a three-dimensional network; the Ge polyhedra share corners with one another and form isolated groups. All the bonds between cations and anions together form a three-dimensional network.

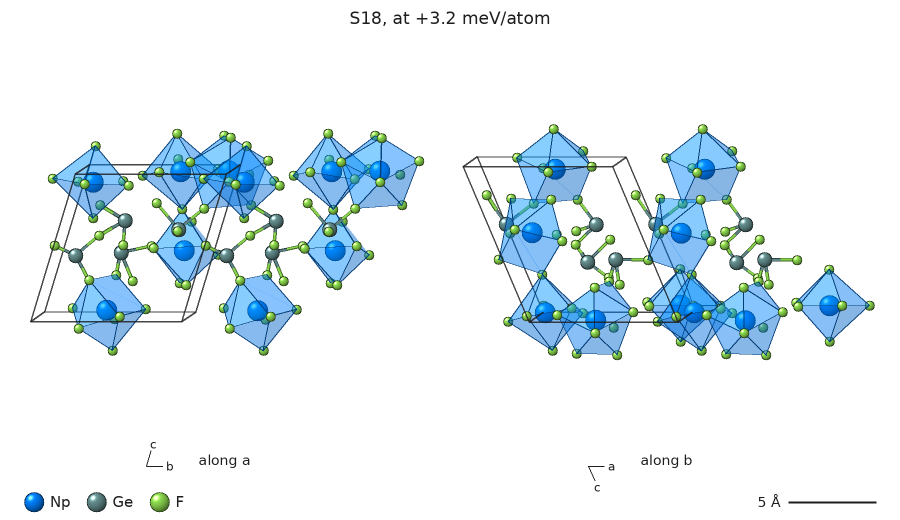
S18, at +3.2 meV/atom, seen along a (left) and along b (right), with its conventional cell outlined. Polyhedra are drawn round Np.

S19, with 37 atoms in the cell that was calculated:
P1; a 8.484, b 8.885, c 9.206, α 89.2, β 80.0, γ 86.2
Np 0.702 0.045 0.901
Np 0.036 0.972 0.225
Np 0.226 0.098 0.758
Np 0.162 0.539 0.999
Np 0.622 0.548 0.997
Ge 0.744 0.727 0.551
Ge 0.875 0.320 0.539
Ge 0.287 0.778 0.512
Ge 0.460 0.124 0.314
F 0.725 0.890 0.693
F 0.517 0.035 0.113
F 0.690 0.796 0.974
F 0.752 0.193 0.678
F 0.180 0.033 0.008
F 0.454 0.919 0.400
F 0.202 0.616 0.786
F 0.105 0.453 0.208
F 0.153 0.313 0.883
F 0.040 0.767 0.086
F 0.945 0.665 0.579
F 0.373 0.186 0.570
F 0.377 0.681 0.022
F 0.405 0.406 0.995
F 0.197 0.802 0.312
F 0.464 0.111 0.839
F 0.838 0.047 0.110
F 0.894 0.529 0.984
F 0.703 0.287 0.969
F 0.920 0.164 0.383
F 0.968 0.025 0.827
F 0.849 0.866 0.380
F 0.652 0.555 0.765
F 0.598 0.537 0.223
F 0.357 0.878 0.707
F 0.241 0.116 0.288
F 0.143 0.952 0.561
F 0.058 0.257 0.621
Np has 7 or 8 F at 2.05–2.47 Å; Ge has 3 or 4 F at 1.82–2.20 Å.
Volume 18.43 Å³/atom. Energy +3.5 meV/atom.
By those neighbours, the Np polyhedra share corners and edges with one another and form sheets; the Ge polyhedra share corners with one another and form isolated groups. All the bonds between cations and anions together form a three-dimensional network.

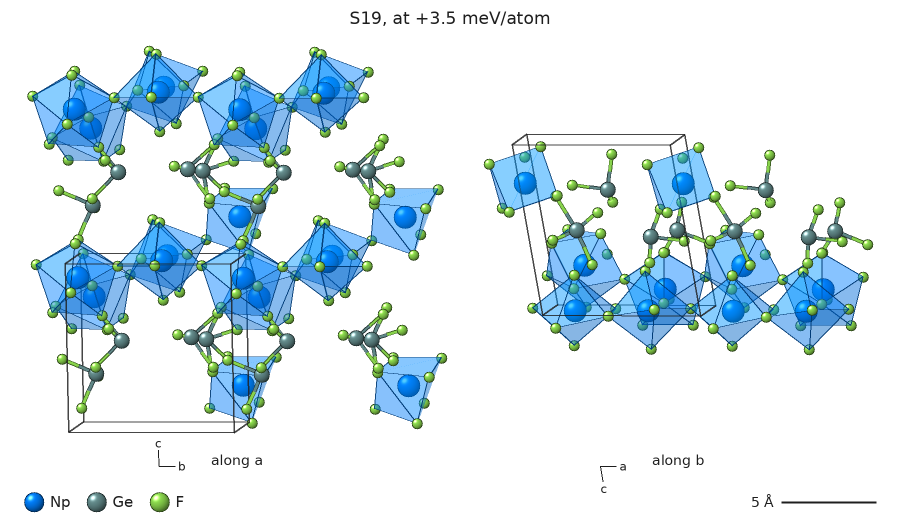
S19, at +3.5 meV/atom, seen along a (left) and along b (right), with its conventional cell outlined. Polyhedra are drawn round Np.

S20, with 37 atoms in the cell that was calculated:
P1; a 8.489, b 8.546, c 8.920, α 91.9, β 96.3, γ 93.9
Np 0.291 0.912 0.036
Np 0.920 0.262 0.966
Np 0.795 0.759 0.079
Np 0.799 0.030 0.518
Np 0.339 0.000 0.539
Ge 0.321 0.485 0.782
Ge 0.162 0.545 0.322
Ge 0.770 0.545 0.672
Ge 0.524 0.357 0.179
F 0.286 0.683 0.872
F 0.442 0.131 0.081
F 0.300 0.985 0.792
F 0.271 0.656 0.178
F 0.810 0.015 0.999
F 0.449 0.426 0.972
F 0.794 0.791 0.570
F 0.812 0.263 0.461
F 0.820 0.926 0.284
F 0.921 0.118 0.745
F 0.569 0.520 0.582
F 0.657 0.582 0.194
F 0.590 0.023 0.666
F 0.549 0.014 0.390
F 0.728 0.340 0.796
F 0.538 0.832 0.061
F 0.126 0.111 0.017
F 0.069 0.008 0.516
F 0.253 0.962 0.279
F 0.077 0.366 0.182
F 0.037 0.810 0.999
F 0.120 0.389 0.848
F 0.317 0.756 0.535
F 0.337 0.240 0.539
F 0.694 0.684 0.838
F 0.721 0.287 0.123
F 0.891 0.525 0.001
F 0.982 0.667 0.275
Np has 7 or 8 F at 2.06–2.57 Å; Ge has 3 or 4 F at 1.80–2.15 Å.
Volume 17.33 Å³/atom. Energy +3.5 meV/atom.

S21, with 37 atoms in the cell that was calculated:
P1; a 8.479, b 8.613, c 8.977, α 93.7, β 96.2, γ 92.5
Np 0.288 0.944 0.024
Np 0.898 0.277 0.970
Np 0.794 0.778 0.079
Np 0.788 0.037 0.521
Np 0.328 0.000 0.525
Ge 0.301 0.494 0.793
Ge 0.114 0.527 0.353
Ge 0.759 0.551 0.669
Ge 0.511 0.405 0.192
F 0.556 0.538 0.587
F 0.424 0.152 0.093
F 0.295 0.000 0.784
F 0.261 0.578 0.225
F 0.800 0.031 0.000
F 0.432 0.447 0.979
F 0.795 0.803 0.570
F 0.782 0.267 0.464
F 0.821 0.946 0.282
F 0.905 0.133 0.746
F 0.107 0.401 0.859
F 0.642 0.609 0.195
F 0.577 0.038 0.661
F 0.542 0.990 0.387
F 0.714 0.363 0.797
F 0.529 0.850 0.054
F 0.113 0.129 0.009
F 0.062 0.021 0.515
F 0.248 0.951 0.267
F 0.023 0.351 0.205
F 0.038 0.828 0.014
F 0.269 0.695 0.884
F 0.300 0.762 0.534
F 0.331 0.238 0.513
F 0.700 0.702 0.838
F 0.697 0.312 0.115
F 0.886 0.540 0.007
F 0.969 0.677 0.276
Np has 7 or 8 F at 2.06–2.42 Å; Ge has 3 or 4 F at 1.80–2.35 Å (uncounted ones from 2.42).
Volume 17.56 Å³/atom. Energy +3.5 meV/atom.

S22, with 37 atoms in the cell that was calculated:
P1; a 8.518, b 8.584, c 8.883, α 88.0, β 83.1, γ 88.0
Np 0.726 0.014 0.896
Np 0.067 0.992 0.240
Np 0.241 0.111 0.761
Np 0.195 0.494 0.098
Np 0.658 0.512 0.042
Ge 0.750 0.714 0.526
Ge 0.888 0.277 0.504
Ge 0.178 0.566 0.640
Ge 0.520 0.068 0.327
F 0.729 0.861 0.685
F 0.560 0.990 0.117
F 0.734 0.756 0.973
F 0.756 0.176 0.668
F 0.199 0.009 0.004
F 0.590 0.874 0.415
F 0.171 0.602 0.860
F 0.167 0.494 0.337
F 0.270 0.311 0.908
F 0.114 0.746 0.164
F 0.964 0.631 0.646
F 0.386 0.193 0.567
F 0.418 0.643 0.047
F 0.438 0.367 0.131
F 0.304 0.971 0.322
F 0.100 0.350 0.685
F 0.878 0.982 0.097
F 0.931 0.488 0.064
F 0.726 0.251 0.992
F 0.107 0.244 0.188
F 0.980 0.048 0.811
F 0.917 0.833 0.412
F 0.643 0.504 0.812
F 0.664 0.536 0.273
F 0.256 0.891 0.667
F 0.485 0.050 0.829
F 0.825 0.143 0.348
F 0.057 0.118 0.495
Np has 7 or 8 F at 2.07–2.54 Å; Ge has 3 or 4 F at 1.89–2.29 Å.
Volume 17.41 Å³/atom. Energy +3.8 meV/atom.

S23, with 37 atoms in the cell that was calculated:
P1; a 8.630, b 8.694, c 10.025, α 69.5, β 71.4, γ 89.2
Np 0.657 0.871 0.562
Np 0.517 0.451 0.007
Np 0.386 0.957 0.989
Np 0.012 0.593 0.010
Np 0.863 0.078 0.050
Ge 0.140 0.248 0.385
Ge 0.424 0.287 0.558
Ge 0.856 0.425 0.612
Ge 0.221 0.777 0.471
F 0.228 0.556 0.502
F 0.237 0.149 0.541
F 0.813 0.666 0.530
F 0.449 0.794 0.504
F 0.654 0.350 0.612
F 0.875 0.978 0.554
F 0.217 0.798 0.947
F 0.562 0.121 0.493
F 0.541 0.636 0.772
F 0.430 0.224 0.975
F 0.465 0.692 0.042
F 0.650 0.233 0.113
F 0.073 0.662 0.778
F 0.317 0.830 0.244
F 0.951 0.517 0.242
F 0.251 0.474 0.016
F 0.895 0.824 0.041
F 0.565 0.939 0.772
F 0.752 0.421 0.815
F 0.746 0.558 0.025
F 0.371 0.371 0.257
F 0.200 0.094 0.301
F 0.118 0.029 0.062
F 0.633 0.988 0.017
F 0.344 0.145 0.767
F 0.969 0.321 0.039
F 0.775 0.961 0.302
F 0.954 0.172 0.816
Np has 7 or 8 F at 2.07–2.39 Å; Ge has 3 F at 1.81–2.11 Å.
Volume 17.94 Å³/atom. Energy +3.9 meV/atom.
By those neighbours, the Np polyhedra share corners with one another and form a three-dimensional network; the Ge polyhedra share corners with one another and form isolated groups. All the bonds between cations and anions together form a three-dimensional network.

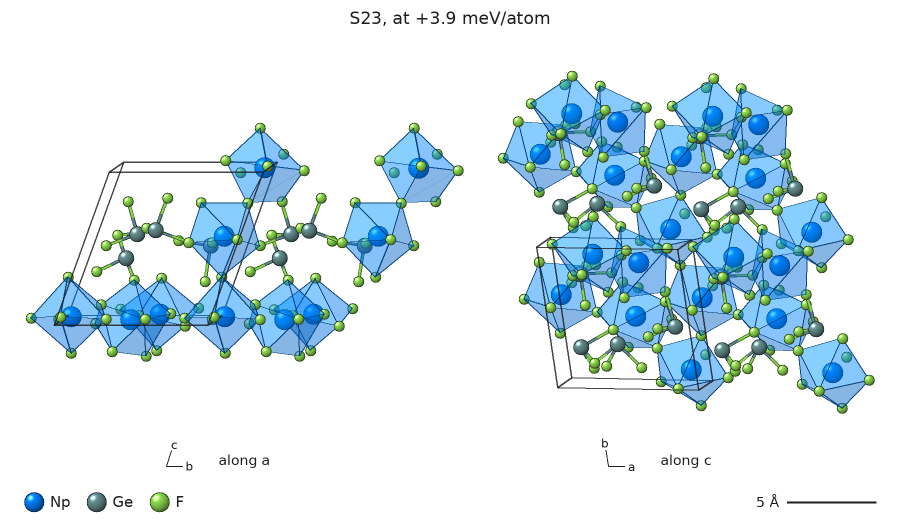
S23, at +3.9 meV/atom, seen along a (left) and along c (right), with its conventional cell outlined. Polyhedra are drawn round Np.

S24, with 37 atoms in the cell that was calculated:
P1; a 8.514, b 8.515, c 8.893, α 81.7, β 89.9, γ 86.2
Np 0.918 0.726 0.041
Np 0.279 0.092 0.958
Np 0.771 0.224 0.069
Np 0.003 0.207 0.528
Np 0.998 0.666 0.544
Ge 0.506 0.705 0.772
Ge 0.546 0.845 0.323
Ge 0.484 0.238 0.545
Ge 0.364 0.489 0.164
F 0.694 0.732 0.873
F 0.140 0.575 0.084
F 0.997 0.704 0.796
F 0.667 0.740 0.176
F 0.032 0.202 0.004
F 0.435 0.556 0.954
F 0.768 0.189 0.597
F 0.245 0.232 0.450
F 0.916 0.189 0.293
F 0.121 0.091 0.745
F 0.491 0.021 0.567
F 0.583 0.349 0.192
F 0.029 0.410 0.673
F 0.965 0.460 0.403
F 0.378 0.244 0.740
F 0.847 0.479 0.081
F 0.121 0.889 0.016
F 0.010 0.937 0.523
F 0.968 0.760 0.285
F 0.369 0.942 0.182
F 0.820 0.980 0.994
F 0.400 0.880 0.862
F 0.753 0.687 0.553
F 0.241 0.650 0.526
F 0.726 0.345 0.854
F 0.294 0.298 0.101
F 0.533 0.132 0.990
F 0.664 0.024 0.271
Np has 7 or 8 F at 2.06–2.46 Å (uncounted ones from 2.50); Ge has 2 to 4 F at 1.82–2.14 Å (uncounted ones from 2.22).
Volume 17.20 Å³/atom. Energy +3.9 meV/atom.

S25, with 37 atoms in the cell that was calculated:
P1; a 8.601, b 8.652, c 8.672, α 94.8, β 90.5, γ 91.2
Np 0.299 0.492 0.562
Np 0.439 0.597 0.069
Np 0.941 0.461 0.944
Np 0.587 0.098 0.019
Np 0.085 0.963 0.976
Ge 0.154 0.017 0.503
Ge 0.905 0.557 0.419
Ge 0.573 0.829 0.417
Ge 0.702 0.220 0.555
F 0.524 0.361 0.573
F 0.243 0.225 0.565
F 0.639 0.662 0.274
F 0.776 0.367 0.399
F 0.491 0.688 0.559
F 0.168 0.693 0.533
F 0.780 0.283 0.047
F 0.074 0.417 0.415
F 0.480 0.341 0.049
F 0.189 0.488 0.043
F 0.689 0.558 0.971
F 0.251 0.775 0.015
F 0.600 0.091 0.260
F 0.805 0.356 0.721
F 0.368 0.498 0.315
F 0.568 0.102 0.778
F 0.823 0.987 0.963
F 0.931 0.557 0.200
F 0.393 0.810 0.292
F 0.548 0.839 0.015
F 0.098 0.472 0.735
F 0.953 0.077 0.540
F 0.395 0.554 0.813
F 0.967 0.716 0.916
F 0.048 0.215 0.933
F 0.322 0.073 0.023
F 0.157 0.960 0.734
F 0.048 0.991 0.214
Np has 7 to 9 F at 2.09–2.59 Å; Ge has 3 F at 1.84–2.10 Å.
Volume 17.37 Å³/atom. Energy +3.9 meV/atom.

S26, with 37 atoms in the cell that was calculated:
P1; a 8.640, b 8.674, c 9.919, α 105.9, β 113.0, γ 90.9
Np 0.282 0.071 0.495
Np 0.450 0.565 0.050
Np 0.547 0.040 0.969
Np 0.924 0.411 0.995
Np 0.057 0.909 0.988
Ge 0.939 0.822 0.470
Ge 0.582 0.637 0.466
Ge 0.260 0.607 0.612
Ge 0.740 0.211 0.463
F 0.669 0.434 0.434
F 0.780 0.964 0.488
F 0.186 0.291 0.516
F 0.518 0.159 0.466
F 0.446 0.533 0.563
F 0.134 0.004 0.622
F 0.766 0.234 0.043
F 0.347 0.837 0.452
F 0.671 0.505 0.983
F 0.553 0.808 0.039
F 0.461 0.301 0.022
F 0.272 0.759 0.067
F 0.805 0.332 0.756
F 0.636 0.119 0.232
F 0.407 0.810 0.748
F 0.038 0.499 0.231
F 0.019 0.159 0.968
F 0.473 0.115 0.743
F 0.330 0.529 0.791
F 0.170 0.446 0.970
F 0.676 0.660 0.270
F 0.999 0.921 0.338
F 0.400 0.550 0.267
F 0.287 0.005 0.960
F 0.777 0.928 0.943
F 0.948 0.674 0.996
F 0.186 0.048 0.235
F 0.976 0.791 0.752
Np has 7 or 8 F at 2.05–2.43 Å; Ge has 3 or 4 F at 1.89–2.24 Å.
Volume 17.61 Å³/atom. Energy +3.9 meV/atom.

S27, with 37 atoms in the cell that was calculated:
P1; a 8.283, b 8.557, c 9.078, α 87.0, β 84.7, γ 89.2
Np 0.692 0.023 0.888
Np 0.054 0.973 0.225
Np 0.250 0.087 0.773
Np 0.177 0.479 0.085
Np 0.642 0.511 0.029
Ge 0.750 0.716 0.540
Ge 0.893 0.305 0.525
Ge 0.195 0.640 0.644
Ge 0.513 0.065 0.315
F 0.761 0.880 0.669
F 0.525 0.994 0.111
F 0.715 0.764 0.969
F 0.757 0.197 0.677
F 0.210 0.001 0.010
F 0.589 0.874 0.400
F 0.185 0.630 0.854
F 0.148 0.484 0.316
F 0.190 0.318 0.886
F 0.089 0.737 0.143
F 0.965 0.617 0.651
F 0.384 0.135 0.566
F 0.401 0.639 0.059
F 0.416 0.352 0.108
F 0.286 0.972 0.330
F 0.478 0.191 0.846
F 0.834 0.991 0.123
F 0.918 0.499 0.034
F 0.723 0.256 0.996
F 0.086 0.230 0.172
F 0.965 0.036 0.843
F 0.926 0.804 0.406
F 0.622 0.519 0.804
F 0.662 0.515 0.254
F 0.179 0.868 0.651
F 0.459 0.912 0.807
F 0.918 0.113 0.416
F 0.082 0.250 0.621
Np has 7 to 9 F at 2.07–2.54 Å; Ge has 3 F at 1.89–2.26 Å (uncounted ones from 2.30).
Volume 17.29 Å³/atom. Energy +4.0 meV/atom.

S28, with 37 atoms in the cell that was calculated:
P1; a 8.463, b 8.904, c 9.172, α 92.8, β 96.8, γ 94.7
Np 0.689 0.996 0.086
Np 0.037 0.013 0.755
Np 0.199 0.896 0.213
Np 0.169 0.462 0.980
Np 0.714 0.492 0.999
Ge 0.761 0.288 0.482
Ge 0.852 0.737 0.432
Ge 0.219 0.313 0.461
Ge 0.483 0.914 0.655
F 0.725 0.139 0.325
F 0.522 0.981 0.874
F 0.649 0.238 0.048
F 0.712 0.836 0.294
F 0.148 0.931 0.972
F 0.494 0.108 0.598
F 0.193 0.398 0.197
F 0.157 0.517 0.764
F 0.272 0.689 0.105
F 0.169 0.218 0.896
F 0.986 0.333 0.425
F 0.331 0.842 0.409
F 0.441 0.468 0.985
F 0.674 0.747 0.007
F 0.169 0.186 0.612
F 0.441 0.986 0.162
F 0.841 0.036 0.900
F 0.919 0.344 0.970
F 0.964 0.618 0.006
F 0.915 0.798 0.734
F 0.949 0.987 0.172
F 0.846 0.159 0.629
F 0.739 0.508 0.229
F 0.678 0.472 0.773
F 0.214 0.130 0.332
F 0.257 0.909 0.694
F 0.972 0.929 0.497
F 0.018 0.724 0.298
Np has 7 or 8 F at 2.06–2.45 Å; Ge has 3 F at 1.83–2.05 Å.
Volume 18.46 Å³/atom. Energy +4.0 meV/atom.

The lowest state's formation energy from the elements is -3.023 eV per atom. It lies at +20.2 meV/atom against the lowest mixture of the competing phases that were tried. At 0 K in this potential, Np5Ge4F28 is unstable against decomposition into NpF4 and GeF2. In this potential, at 100, 200, 300 and 450 K Np5Ge4F28 is unstable, and would split into GeF2 and NpF4; at 600, 750 and 900 K it is unstable, and would split into NpF4 and Ge2F4 gas.
